# Core-level photoemission: Se4Si3Cl4, polymorph S1

The nominal charges in Se4Si3Cl4 are Se +4, Si -4 and Cl -1.

A core electron's binding energy is the cost of taking it out, and has two parts. The first is the depth of its level in the ground state, which follows the electrostatic potential at the atom. The second is the energy that the other electrons gain as they screen the hole. The second's change between crystals can outweigh the first's, so both are calculated. What the hole adds to the depth is E(hole) − E(ground) + the level in that supercell + the images' correction, or in a metal less the Fermi level in place of that correction. Softer PAW files move the zero of all levels, so a supercell's level differs from that in the crystal's own cell.

The depths come from the crystal's own cell, in r²SCAN at a cutoff of 500 eV, on the structure that r²SCAN+rVV10 relaxed. They are repeated in LAK, a meta-GGA of another design, for an error bar. A level includes exchange and correlation, and feels the potential over its own shell, so its shifts differ from shell to shell, and from those of the electrostatic potential at the core. The holes are made one at a time in supercells, in the same functional at 450 eV with the atoms held, and with softer PAW files for the atoms that only screen. They are made on sites that are picked to differ in depth and in neighbours, and each other site takes the screening of the one that is most like it in both.

Every energy with a hole holds a constant of that atom's PAW file, so the sums below aren't binding energies, and only their differences between crystals or sites have meaning. Each crystal's energies are counted from its own valence top, or from its Fermi level if it has no gap. A spectrometer counts from the Fermi level, whose place in a gap depends on the sample, so a measurement would shift all of one insulator's lines together, and their spacings are the safer test. Spin–orbit partners, multiplets and satellites aren't calculated.

Polymorph S1 has the space group P1 and 22 atoms in its cell. Within 0.1 Å S1 has the symmetry P-1, so small splittings between sites which that makes alike may be left over from the relaxation.

For reference, SiSe2 and SiCl4 are relaxed in the same way and put through the same calculation. They made up the lowest mixture of competing phases at 0 K in the learned potential of the structure search. DFT may favour another mixture, so a sample that split could hold other phases, with other spectra.

## Se4Si3Cl4, polymorph S1

Within 0.02 Å its space group is P1, and its cell of 22 atoms has these vectors in Å, which fix x, y and z: a₁ = (6.2016, -0.0029, -0.0177); a₂ = (0.0014, 8.0028, 0.0108); a₃ = (0.3261, 1.7747, 12.2885). Each atom's number in VASP's tables for this cell (a supercell has its own), its site and its fractional coordinates are:

```
  1 Si1   0.31460 0.47071 0.43923
  2 Si2   0.81513 0.24153 0.43967
  3 Si3   0.55888 0.35106 0.94387
  4 Si4   0.90139 0.82913 0.06930
  5 Si5   0.14008 0.71127 0.57377
  6 Si6   0.63954 0.94081 0.57345
  7 Cl1   0.92429 0.86732 0.90491
  8 Cl2   0.41305 0.15841 0.88441
  9 Cl3   0.04646 0.60846 0.12576
 10 Cl4   0.87335 0.36120 0.89636
 11 Cl5   0.41409 0.57178 0.88728
 12 Cl6   0.58697 0.81879 0.11688
 13 Cl7   0.04710 0.02184 0.12876
 14 Cl8   0.53577 0.31314 0.10827
 15 Se1   0.18324 0.73696 0.38939
 16 Se2   0.67864 0.00017 0.38873
 17 Se3   0.27128 0.44500 0.62362
 18 Se4   0.77587 0.18220 0.62438
 19 Se5   0.29720 0.92469 0.64697
 20 Se6   0.79631 0.69383 0.64474
 21 Se7   0.65842 0.48846 0.36833
 22 Se8   0.15748 0.25717 0.36620
```

| Site | Atoms in the cell | Neighbours (within 1.2 times either atom's nearest, as they are or scaled by covalent radii, with no atom but hydrogen between; a cation among anions lists only those) |
| --- | --- | --- |
| Si1 | 1 | 4 Se at 2.28–2.29 Å |
| Si2 | 1 | 4 Se at 2.27–2.29 Å |
| Si3 | 1 | 4 Cl at 2.02 Å |
| Si4 | 1 | 4 Cl at 2.02 Å |
| Si5 | 1 | 4 Se at 2.28–2.29 Å |
| Si6 | 1 | 4 Se at 2.27–2.29 Å |
| Cl1 | 1 | 1 Si at 2.02 Å |
| Cl2 | 1 | 1 Si at 2.02 Å |
| Cl3 | 1 | 1 Si at 2.02 Å |
| Cl4 | 1 | 1 Si at 2.02 Å |
| Cl5 | 1 | 1 Si at 2.02 Å |
| Cl6 | 1 | 1 Si at 2.02 Å |
| Cl7 | 1 | 1 Si at 2.02 Å |
| Cl8 | 1 | 1 Si at 2.02 Å |
| Se1 | 1 | 2 Si at 2.28–2.29 Å |
| Se2 | 1 | 2 Si at 2.28 Å |
| Se3 | 1 | 2 Si at 2.28–2.29 Å |
| Se4 | 1 | 2 Si at 2.28 Å |
| Se5 | 1 | 2 Si at 2.28–2.29 Å |
| Se6 | 1 | 2 Si at 2.27–2.28 Å |
| Se7 | 1 | 2 Si at 2.27–2.28 Å |
| Se8 | 1 | 2 Si at 2.28–2.29 Å |

The ground state in r²SCAN, on a 4×3×2 mesh, where the highest filled level is at 0.9607 and the lowest empty one at 4.0093 eV. Its core levels, by atom, are:

```
       N       E                     dE             d eps       ncg     rms          rms(c)
DAV:   9    -0.235824714004E+03    0.29723E-05   -0.22052E-05  2560   0.164E-02
   1 F= -.23582471E+03 E0= -.23582471E+03  d E =-.683641E-19

the core state eigenenergies are
   1-  1s  -1806.8178  2s   -141.4527  2p    -97.1051
   2-  1s  -1806.8249  2s   -141.4581  2p    -97.1106
   3-  1s  -1808.2329  2s   -142.6622  2p    -98.3265
   4-  1s  -1808.2309  2s   -142.6605  2p    -98.3248
   5-  1s  -1806.8168  2s   -141.4518  2p    -97.1042
   6-  1s  -1806.8254  2s   -141.4584  2p    -97.1109
   7-  1s  -2777.2999  2s   -255.3438  2p   -194.2324
   8-  1s  -2777.3243  2s   -255.3694  2p   -194.2579
   9-  1s  -2777.3144  2s   -255.3592  2p   -194.2477
  10-  1s  -2777.3075  2s   -255.3529  2p   -194.2413
  11-  1s  -2777.3129  2s   -255.3578  2p   -194.2463
  12-  1s  -2777.3059  2s   -255.3515  2p   -194.2399
  13-  1s  -2777.3220  2s   -255.3671  2p   -194.2555
  14-  1s  -2777.3017  2s   -255.3455  2p   -194.2340
  15-  1s -12570.6175  2s  -1624.6583  2p  -1432.5540  3s   -216.7133  3p   -155.4042
       3d    -53.6640
  16-  1s -12570.6283  2s  -1624.6679  2p  -1432.5638  3s   -216.7206  3p   -155.4114
       3d    -53.6710
  17-  1s -12570.6172  2s  -1624.6579  2p  -1432.5537  3s   -216.7130  3p   -155.4038
       3d    -53.6636
  18-  1s -12570.6286  2s  -1624.6683  2p  -1432.5642  3s   -216.7211  3p   -155.4119
       3d    -53.6714
  19-  1s -12570.6197  2s  -1624.6606  2p  -1432.5565  3s   -216.7108  3p   -155.4013
       3d    -53.6607
  20-  1s -12570.5887  2s  -1624.6307  2p  -1432.5264  3s   -216.6834  3p   -155.3741
       3d    -53.6338
  21-  1s -12570.5903  2s  -1624.6322  2p  -1432.5279  3s   -216.6851  3p   -155.3758
       3d    -53.6354
  22-  1s -12570.6203  2s  -1624.6613  2p  -1432.5571  3s   -216.7115  3p   -155.4021
       3d    -53.6614
```

The ground state in LAK, on a 4×3×2 mesh, where the highest filled level is at 1.0012 and the lowest empty one at 4.2293 eV. Its core levels, by atom, are:

```
       N       E                     dE             d eps       ncg     rms          rms(c)
DAV:  10     0.791180562182E+02   -0.17626E-05   -0.75953E-06  2168   0.142E-02
   1 F= 0.79118056E+02 E0= 0.79118056E+02  d E =-.139276E-20

the core state eigenenergies are
   1-  1s  -1809.5748  2s   -143.4161  2p    -98.7071
   2-  1s  -1809.5822  2s   -143.4218  2p    -98.7129
   3-  1s  -1811.2464  2s   -144.8608  2p   -100.1640
   4-  1s  -1811.2442  2s   -144.8589  2p   -100.1621
   5-  1s  -1809.5739  2s   -143.4152  2p    -98.7062
   6-  1s  -1809.5828  2s   -143.4222  2p    -98.7132
   7-  1s  -2782.2449  2s   -258.1170  2p   -196.8566
   8-  1s  -2782.2701  2s   -258.1430  2p   -196.8826
   9-  1s  -2782.2578  2s   -258.1313  2p   -196.8708
  10-  1s  -2782.2580  2s   -258.1313  2p   -196.8708
  11-  1s  -2782.2565  2s   -258.1300  2p   -196.8695
  12-  1s  -2782.2564  2s   -258.1297  2p   -196.8693
  13-  1s  -2782.2675  2s   -258.1404  2p   -196.8800
  14-  1s  -2782.2470  2s   -258.1189  2p   -196.8585
  15-  1s -12584.9844  2s  -1631.9936  2p  -1440.7110  3s   -220.2401  3p   -158.6310
       3d    -56.1251
  16-  1s -12584.9981  2s  -1632.0060  2p  -1440.7235  3s   -220.2498  3p   -158.6406
       3d    -56.1344
  17-  1s -12584.9841  2s  -1631.9933  2p  -1440.7107  3s   -220.2398  3p   -158.6307
       3d    -56.1247
  18-  1s -12584.9983  2s  -1632.0062  2p  -1440.7238  3s   -220.2502  3p   -158.6410
       3d    -56.1348
  19-  1s -12584.9706  2s  -1631.9799  2p  -1440.6974  3s   -220.2216  3p   -158.6121
       3d    -56.1054
  20-  1s -12584.9349  2s  -1631.9456  2p  -1440.6630  3s   -220.1908  3p   -158.5815
       3d    -56.0752
  21-  1s -12584.9363  2s  -1631.9470  2p  -1440.6643  3s   -220.1923  3p   -158.5830
       3d    -56.0766
  22-  1s -12584.9710  2s  -1631.9803  2p  -1440.6979  3s   -220.2222  3p   -158.6127
       3d    -56.1059
```

A level's depth is the highest filled level less its own energy:

| Site | Shell | Depth in r²SCAN (eV) | Depth in LAK (eV) |
| --- | --- | --- | --- |
| Si1 | 2p | 98.066 | 99.708 |
| Si2 | 2p | 98.071 | 99.714 |
| Si3 | 2p | 99.287 | 101.165 |
| Si4 | 2p | 99.285 | 101.163 |
| Si5 | 2p | 98.065 | 99.707 |
| Si6 | 2p | 98.072 | 99.714 |
| Cl1 | 2p | 195.193 | 197.858 |
| Cl2 | 2p | 195.219 | 197.884 |
| Cl3 | 2p | 195.208 | 197.872 |
| Cl4 | 2p | 195.202 | 197.872 |
| Cl5 | 2p | 195.207 | 197.871 |
| Cl6 | 2p | 195.201 | 197.871 |
| Cl7 | 2p | 195.216 | 197.881 |
| Cl8 | 2p | 195.195 | 197.860 |
| Se1 | 3d | 54.625 | 57.126 |
| Se2 | 3d | 54.632 | 57.136 |
| Se3 | 3d | 54.624 | 57.126 |
| Se4 | 3d | 54.632 | 57.136 |
| Se5 | 3d | 54.621 | 57.107 |
| Se6 | 3d | 54.595 | 57.076 |
| Se7 | 3d | 54.596 | 57.078 |
| Se8 | 3d | 54.622 | 57.107 |

Its holes are made in a supercell of 44 atoms, in which a hole's images lie at least 10.1 Å away. The electron leaves the cell, whose charge a uniform background cancels.

The charge's images are screened by the electrons' permittivity, which r²SCAN gives, for independent particles and at zero frequency, as:

```
  frequency dependent      REAL DIELECTRIC FUNCTION (independent particle, no local field effects) density-density
     E(ev)        X           Y           Z
  ------------------------------------------------
    0.000000    4.574420    4.541704    4.119982
```

Only the diagonal is shown and used.

With it, Ewald's sum for a point charge in this supercell gives 0.426 eV, which the images have taken off the hole's energy and is added back.

A hole in Si3's 2p shell, on a 2×2×2 mesh. The settings with the hole are below, and then the last cycles without it and with it.

```
ENCUT = 450
LREAL = Auto
NBANDS = 136
ISMEAR = 0
SIGMA = 0.03
METAGGA = R2SCAN
ICORELEVEL = 2
CLNT = 1
CLN = 2
CLL = 1
CLZ = 1
NELECT = 256.0

       N       E                     dE             d eps       ncg     rms          rms(c)
DAV:   8    -0.471807287363E+03    0.69819E-04   -0.81689E-05  1384   0.365E-02    0.128E-02
DAV:   9    -0.471807261789E+03    0.25575E-04   -0.16372E-04  1808   0.347E-02
   1 F= -.47180726E+03 E0= -.47180726E+03  d E =-.115497E-10
the core state eigenenergies are
   1-  1s  -1808.0437  2s   -142.4727  2p    -98.1370

       N       E                     dE             d eps       ncg     rms          rms(c)
DAV:  10    -0.487447990717E+03   -0.47538E-03   -0.60405E-03  2368   0.169E-01    0.170E-01
DAV:  11    -0.487447970551E+03    0.20166E-04   -0.30553E-04  2184   0.527E-02
   1 F= -.48744797E+03 E0= -.48744797E+03  d E =-.533868E-13
```

VASP's list of core levels for the supercell without the hole has it at -98.1370 eV. So the hole adds (-487.448) − (-471.807) + (-98.137) + 0.426 = -113.352 eV to the level's depth.

A hole in Si5's 2p shell, on a 2×2×2 mesh. The settings with the hole are below, and then the last cycles without it and with it.

```
ENCUT = 450
LREAL = Auto
NBANDS = 136
ISMEAR = 0
SIGMA = 0.03
METAGGA = R2SCAN
ICORELEVEL = 2
CLNT = 1
CLN = 2
CLL = 1
CLZ = 1
NELECT = 256.0

       N       E                     dE             d eps       ncg     rms          rms(c)
DAV:   8    -0.471811051284E+03    0.61830E-04   -0.84717E-05  1352   0.357E-02    0.125E-02
DAV:   9    -0.471811025223E+03    0.26061E-04   -0.14964E-04  1768   0.349E-02
   1 F= -.47181103E+03 E0= -.47181103E+03  d E =-.136738E-11
the core state eigenenergies are
   1-  1s  -1806.6575  2s   -141.2934  2p    -96.9457

       N       E                     dE             d eps       ncg     rms          rms(c)
DAV:  13    -0.489495276648E+03   -0.10915E-03   -0.30990E-03  2488   0.131E-01    0.112E-01
DAV:  14    -0.489495288684E+03   -0.12035E-04   -0.34171E-04  2208   0.504E-02
   1 F= -.48949529E+03 E0= -.48949529E+03  d E =-.477218E-21
```

VASP's list of core levels for the supercell without the hole has it at -96.9457 eV. So the hole adds (-489.495) − (-471.811) + (-96.946) + 0.426 = -114.204 eV to the level's depth.

A hole in Si6's 2p shell, on a 2×2×2 mesh. The settings with the hole are below, and then the last cycles without it and with it.

```
ENCUT = 450
LREAL = Auto
NBANDS = 136
ISMEAR = 0
SIGMA = 0.03
METAGGA = R2SCAN
ICORELEVEL = 2
CLNT = 1
CLN = 2
CLL = 1
CLZ = 1
NELECT = 256.0

       N       E                     dE             d eps       ncg     rms          rms(c)
DAV:   8    -0.471810856792E+03    0.59337E-04   -0.79193E-05  1328   0.350E-02    0.122E-02
DAV:   9    -0.471810832334E+03    0.24458E-04   -0.14781E-04  1776   0.343E-02
   1 F= -.47181083E+03 E0= -.47181083E+03  d E =-.129341E-11
the core state eigenenergies are
   1-  1s  -1806.6658  2s   -141.2997  2p    -96.9522

       N       E                     dE             d eps       ncg     rms          rms(c)
DAV:  13    -0.489487634919E+03   -0.14043E-03   -0.31659E-03  2504   0.128E-01    0.118E-01
DAV:  14    -0.489487640321E+03   -0.54020E-05   -0.29669E-04  2144   0.471E-02
   1 F= -.48948764E+03 E0= -.48948764E+03  d E =-.318512E-18
```

VASP's list of core levels for the supercell without the hole has it at -96.9522 eV. So the hole adds (-489.488) − (-471.811) + (-96.952) + 0.426 = -114.203 eV to the level's depth.

A hole in Cl4's 2p shell, on a 2×2×2 mesh. The settings with the hole are below, and then the last cycles without it and with it.

```
ENCUT = 450
LREAL = Auto
NBANDS = 136
ISMEAR = 0
SIGMA = 0.03
METAGGA = R2SCAN
ICORELEVEL = 2
CLNT = 2
CLN = 2
CLL = 1
CLZ = 1
NELECT = 256.0

       N       E                     dE             d eps       ncg     rms          rms(c)
DAV:   8    -0.471801343319E+03    0.89545E-04   -0.11529E-04  1496   0.396E-02    0.144E-02
DAV:   9    -0.471801311551E+03    0.31768E-04   -0.15774E-04  1792   0.346E-02
   1 F= -.47180131E+03 E0= -.47180131E+03  d E =-.109685E-11
the core state eigenenergies are
  13-  1s  -2777.1411  2s   -255.1871  2p   -194.0754

       N       E                     dE             d eps       ncg     rms          rms(c)
DAV:  14    -0.557905302419E+03    0.67919E-04   -0.22644E-04  1976   0.371E-02    0.124E-01
DAV:  15    -0.557905288973E+03    0.13446E-04   -0.17810E-05  1280   0.135E-02
   1 F= -.55790529E+03 E0= -.55790529E+03  d E =-.717462E-24
```

VASP's list of core levels for the supercell without the hole has it at -194.0754 eV. So the hole adds (-557.905) − (-471.801) + (-194.075) + 0.426 = -279.754 eV to the level's depth.

A hole in Se8's 3d shell, on a 2×2×2 mesh. The settings with the hole are below, and then the last cycles without it and with it.

```
ENCUT = 450
LREAL = Auto
NBANDS = 136
ISMEAR = 0
SIGMA = 0.03
METAGGA = R2SCAN
ICORELEVEL = 2
CLNT = 3
CLN = 3
CLL = 2
CLZ = 1
NELECT = 256.0

       N       E                     dE             d eps       ncg     rms          rms(c)
DAV:   8    -0.471822993277E+03    0.89709E-04   -0.11982E-04  1504   0.400E-02    0.146E-02
DAV:   9    -0.471822960944E+03    0.32333E-04   -0.15763E-04  1784   0.349E-02
   1 F= -.47182296E+03 E0= -.47182296E+03  d E =-.106329E-11
the core state eigenenergies are
  29-  1s -12570.4557  2s  -1624.4960  2p  -1432.3920  3s   -216.5451  3p   -155.2357
       3d    -53.4949

       N       E                     dE             d eps       ncg     rms          rms(c)
DAV:  15    -0.519150046741E+03    0.87633E-04   -0.19245E-04  1688   0.493E-02    0.527E-02
DAV:  16    -0.519150042600E+03    0.41402E-05   -0.18470E-04  2000   0.356E-02
   1 F= -.51915004E+03 E0= -.51915004E+03  d E =-.115196E-15
```

VASP's list of core levels for the supercell without the hole has it at -53.4949 eV. So the hole adds (-519.150) − (-471.823) + (-53.495) + 0.426 = -100.396 eV to the level's depth.

| Site | Depth (eV) | Hole taken from | What it adds (eV) | Sum (eV) |
| --- | --- | --- | --- | --- |
| Si1 | 98.066 | Si5 | -114.204 | -16.139 |
| Si2 | 98.071 | Si6 | -114.203 | -16.132 |
| Si3 | 99.287 | Si3 | -113.352 | -14.065 |
| Si4 | 99.285 | Si3 | -113.352 | -14.067 |
| Si5 | 98.065 | Si5 | -114.204 | -16.140 |
| Si6 | 98.072 | Si6 | -114.203 | -16.132 |
| Cl1 | 195.193 | Cl4 | -279.754 | -84.561 |
| Cl2 | 195.219 | Cl4 | -279.754 | -84.535 |
| Cl3 | 195.208 | Cl4 | -279.754 | -84.545 |
| Cl4 | 195.202 | Cl4 | -279.754 | -84.552 |
| Cl5 | 195.207 | Cl4 | -279.754 | -84.547 |
| Cl6 | 195.201 | Cl4 | -279.754 | -84.553 |
| Cl7 | 195.216 | Cl4 | -279.754 | -84.538 |
| Cl8 | 195.195 | Cl4 | -279.754 | -84.559 |
| Se1 | 54.625 | Se8 | -100.396 | -45.772 |
| Se2 | 54.632 | Se8 | -100.396 | -45.765 |
| Se3 | 54.624 | Se8 | -100.396 | -45.772 |
| Se4 | 54.632 | Se8 | -100.396 | -45.764 |
| Se5 | 54.621 | Se8 | -100.396 | -45.775 |
| Se6 | 54.595 | Se8 | -100.396 | -45.802 |
| Se7 | 54.596 | Se8 | -100.396 | -45.800 |
| Se8 | 54.622 | Se8 | -100.396 | -45.774 |

## SiSe2, a competing phase

Within 0.02 Å its space group is P21/c, and its cell of 12 atoms has these vectors in Å, which fix x, y and z: a₁ = (-1.4478, 0.0000, 5.9824); a₂ = (6.4621, 0.0000, 0.0512); a₃ = (0.0000, 8.2627, 0.0000). Each atom's number in VASP's tables for this cell (a supercell has its own), its site and its fractional coordinates are:

```
  1 Si1   0.61836 0.62289 0.36507
  2 Si1   0.88164 0.37711 0.86507
  3 Si1   0.38164 0.37711 0.63493
  4 Si1   0.11836 0.62289 0.13493
  5 Se1   0.51129 0.73608 0.60880
  6 Se1   0.98871 0.26392 0.10880
  7 Se1   0.48871 0.26392 0.39120
  8 Se1   0.01129 0.73608 0.89120
  9 Se2   0.49580 0.75611 0.13620
 10 Se2   0.00420 0.24389 0.63620
 11 Se2   0.50420 0.24389 0.86380
 12 Se2   0.99580 0.75611 0.36380
```

| Site | Atoms in the cell | Neighbours (within 1.2 times either atom's nearest, as they are or scaled by covalent radii, with no atom but hydrogen between; a cation among anions lists only those) |
| --- | --- | --- |
| Si1 | 4 | 4 Se at 2.28–2.29 Å |
| Se1 | 4 | 2 Si at 2.29 Å |
| Se2 | 4 | 2 Si at 2.28–2.29 Å |

The ground state in r²SCAN, on a 4×4×3 mesh, where the highest filled level is at 1.6423 and the lowest empty one at 4.2893 eV. Its core levels, by atom, are:

```
       N       E                     dE             d eps       ncg     rms          rms(c)
DAV:   8    -0.155789703739E+03    0.12521E-06   -0.45672E-06  1472   0.957E-03
   1 F= -.15578970E+03 E0= -.15578970E+03  d E =-.174296E-15

the core state eigenenergies are
   1-  1s  -1806.2133  2s   -140.8449  2p    -96.4975
   2-  1s  -1806.2133  2s   -140.8449  2p    -96.4975
   3-  1s  -1806.2133  2s   -140.8449  2p    -96.4975
   4-  1s  -1806.2133  2s   -140.8449  2p    -96.4975
   5-  1s -12570.0314  2s  -1624.0693  2p  -1431.9655  3s   -216.1189  3p   -154.8096
       3d    -53.0687
   6-  1s -12570.0314  2s  -1624.0693  2p  -1431.9655  3s   -216.1189  3p   -154.8096
       3d    -53.0687
   7-  1s -12570.0314  2s  -1624.0693  2p  -1431.9655  3s   -216.1189  3p   -154.8096
       3d    -53.0687
   8-  1s -12570.0314  2s  -1624.0693  2p  -1431.9655  3s   -216.1189  3p   -154.8096
       3d    -53.0687
   9-  1s -12569.9978  2s  -1624.0390  2p  -1431.9348  3s   -216.0907  3p   -154.7814
       3d    -53.0408
  10-  1s -12569.9978  2s  -1624.0390  2p  -1431.9348  3s   -216.0907  3p   -154.7814
       3d    -53.0408
  11-  1s -12569.9978  2s  -1624.0390  2p  -1431.9348  3s   -216.0907  3p   -154.7814
       3d    -53.0408
  12-  1s -12569.9978  2s  -1624.0390  2p  -1431.9348  3s   -216.0907  3p   -154.7814
       3d    -53.0408
```

The ground state in LAK, on a 4×4×3 mesh, where the highest filled level is at 1.7316 and the lowest empty one at 4.5593 eV. Its core levels, by atom, are:

```
       N       E                     dE             d eps       ncg     rms          rms(c)
DAV:   8     0.969265185418E+02    0.10356E-05   -0.21075E-06  1484   0.827E-03
   1 F= 0.96926519E+02 E0= 0.96926519E+02  d E =-.924152E-14

the core state eigenenergies are
   1-  1s  -1808.9276  2s   -142.7657  2p    -98.0567
   2-  1s  -1808.9275  2s   -142.7656  2p    -98.0567
   3-  1s  -1808.9275  2s   -142.7656  2p    -98.0567
   4-  1s  -1808.9276  2s   -142.7657  2p    -98.0567
   5-  1s -12584.3506  2s  -1631.3578  2p  -1440.0755  3s   -219.6003  3p   -157.9911
       3d    -55.4848
   6-  1s -12584.3506  2s  -1631.3578  2p  -1440.0755  3s   -219.6003  3p   -157.9911
       3d    -55.4847
   7-  1s -12584.3506  2s  -1631.3578  2p  -1440.0755  3s   -219.6003  3p   -157.9911
       3d    -55.4847
   8-  1s -12584.3506  2s  -1631.3578  2p  -1440.0755  3s   -219.6003  3p   -157.9911
       3d    -55.4848
   9-  1s -12584.2896  2s  -1631.3007  2p  -1440.0180  3s   -219.5467  3p   -157.9374
       3d    -55.4311
  10-  1s -12584.2896  2s  -1631.3007  2p  -1440.0180  3s   -219.5467  3p   -157.9374
       3d    -55.4311
  11-  1s -12584.2896  2s  -1631.3007  2p  -1440.0180  3s   -219.5467  3p   -157.9374
       3d    -55.4311
  12-  1s -12584.2896  2s  -1631.3007  2p  -1440.0180  3s   -219.5467  3p   -157.9374
       3d    -55.4311
```

A level's depth is the highest filled level less its own energy:

| Site | Shell | Depth in r²SCAN (eV) | Depth in LAK (eV) |
| --- | --- | --- | --- |
| Si1 | 2p | 98.140 | 99.788 |
| Se1 | 3d | 54.711 | 57.216 |
| Se2 | 3d | 54.683 | 57.163 |

Its holes are made in a supercell of 36 atoms, in which a hole's images lie at least 9.9 Å away. The electron leaves the cell, whose charge a uniform background cancels.

The charge's images are screened by the electrons' permittivity, which r²SCAN gives, for independent particles and at zero frequency, as:

```
  frequency dependent      REAL DIELECTRIC FUNCTION (independent particle, no local field effects) density-density
     E(ev)        X           Y           Z          XY          YZ          ZX
  --------------------------------------------------------------------------------------------------------------
    0.000000    5.511646    6.218911    6.374574    0.000000    0.000000    0.167902
```

With it, Ewald's sum for a point charge in this supercell gives 0.347 eV, which the images have taken off the hole's energy and is added back.

A hole in Si1's 2p shell, on a 2×2×2 mesh. The settings with the hole are below, and then the last cycles without it and with it.

```
ENCUT = 450
LREAL = Auto
NBANDS = 104
ISMEAR = 0
SIGMA = 0.03
METAGGA = R2SCAN
ICORELEVEL = 2
CLNT = 1
CLN = 2
CLL = 1
CLZ = 1
NELECT = 192.0

       N       E                     dE             d eps       ncg     rms          rms(c)
DAV:   6    -0.467271277141E+03    0.70735E-04   -0.10139E-03  2360   0.709E-02    0.481E-02
DAV:   7    -0.467271285414E+03   -0.82730E-05   -0.53009E-05  1024   0.223E-02
   1 F= -.46727129E+03 E0= -.46727129E+03  d E =-.366764E-20
the core state eigenenergies are
   1-  1s  -1806.1278  2s   -140.7602  2p    -96.4127

       N       E                     dE             d eps       ncg     rms          rms(c)
DAV:  10    -0.485599484123E+03   -0.19450E-03   -0.17010E-03  1792   0.111E-01    0.861E-02
DAV:  11    -0.485599458537E+03    0.25586E-04   -0.55939E-05  1056   0.298E-02
   1 F= -.48559946E+03 E0= -.48559946E+03  d E =-.152236E-17
```

VASP's list of core levels for the supercell without the hole has it at -96.4127 eV. So the hole adds (-485.599) − (-467.271) + (-96.413) + 0.347 = -114.394 eV to the level's depth.

A hole in Se2's 3d shell, on a 2×2×2 mesh. The settings with the hole are below, and then the last cycles without it and with it.

```
ENCUT = 450
LREAL = Auto
NBANDS = 104
ISMEAR = 0
SIGMA = 0.03
METAGGA = R2SCAN
ICORELEVEL = 2
CLNT = 2
CLN = 3
CLL = 2
CLZ = 1
NELECT = 192.0

       N       E                     dE             d eps       ncg     rms          rms(c)
DAV:   6    -0.467282980918E+03    0.63754E-04   -0.86086E-04  1920   0.620E-02    0.507E-02
DAV:   7    -0.467282989126E+03   -0.82078E-05   -0.53404E-05  1024   0.211E-02
   1 F= -.46728299E+03 E0= -.46728299E+03  d E =-.498709E-20
the core state eigenenergies are
  13-  1s -12569.9074  2s  -1623.9479  2p  -1431.8438  3s   -215.9983  3p   -154.6889
       3d    -52.9482

       N       E                     dE             d eps       ncg     rms          rms(c)
DAV:  13    -0.515262396114E+03    0.89234E-04   -0.19095E-04  1656   0.332E-02    0.130E-01
DAV:  14    -0.515262399434E+03   -0.33197E-05   -0.40701E-05  1152   0.173E-02
   1 F= -.51526240E+03 E0= -.51526240E+03  d E =-.206316E-21
```

VASP's list of core levels for the supercell without the hole has it at -52.9482 eV. So the hole adds (-515.262) − (-467.283) + (-52.948) + 0.347 = -100.581 eV to the level's depth.

| Site | Depth (eV) | Hole taken from | What it adds (eV) | Sum (eV) |
| --- | --- | --- | --- | --- |
| Si1 | 98.140 | Si1 | -114.394 | -16.254 |
| Se1 | 54.711 | Se2 | -100.581 | -45.870 |
| Se2 | 54.683 | Se2 | -100.581 | -45.898 |

## SiCl4, a competing phase

Within 0.02 Å its space group is Pa-3, and its cell of 40 atoms has these vectors in Å, which fix x, y and z: a₁ = (10.2911, 0.0000, 0.0000); a₂ = (0.0000, 10.2911, 0.0000); a₃ = (0.0000, 0.0000, 10.2911). Each atom's number in VASP's tables for this cell (a supercell has its own), its site and its fractional coordinates are:

```
  1 Si1   0.86942 0.13058 0.63058
  2 Si1   0.63058 0.63058 0.63058
  3 Si1   0.36942 0.36942 0.36942
  4 Si1   0.63058 0.86942 0.13058
  5 Si1   0.13058 0.63058 0.86942
  6 Si1   0.36942 0.13058 0.86942
  7 Si1   0.86942 0.36942 0.13058
  8 Si1   0.13058 0.86942 0.36942
  9 Cl1   0.75612 0.25612 0.24388
 10 Cl2   0.24413 0.97795 0.48753
 11 Cl2   0.01247 0.74413 0.97795
 12 Cl2   0.25587 0.47795 0.48753
 13 Cl2   0.52205 0.51247 0.74413
 14 Cl1   0.24388 0.74388 0.75612
 15 Cl1   0.24388 0.75612 0.25612
 16 Cl2   0.01247 0.75587 0.47795
 17 Cl2   0.52205 0.98753 0.24413
 18 Cl2   0.97795 0.01247 0.74413
 19 Cl2   0.02205 0.98753 0.25587
 20 Cl2   0.47795 0.01247 0.75587
 21 Cl2   0.48753 0.24413 0.97795
 22 Cl2   0.75587 0.47795 0.01247
 23 Cl2   0.02205 0.51247 0.75587
 24 Cl2   0.74413 0.97795 0.01247
 25 Cl1   0.74388 0.74388 0.74388
 26 Cl1   0.74388 0.75612 0.24388
 27 Cl2   0.51247 0.75587 0.02205
 28 Cl2   0.25587 0.02205 0.98753
 29 Cl2   0.47795 0.48753 0.25587
 30 Cl2   0.51247 0.74413 0.52205
 31 Cl2   0.24413 0.52205 0.98753
 32 Cl2   0.74413 0.52205 0.51247
 33 Cl2   0.97795 0.48753 0.24413
 34 Cl1   0.25612 0.24388 0.75612
 35 Cl2   0.98753 0.25587 0.02205
 36 Cl1   0.75612 0.24388 0.74388
 37 Cl1   0.25612 0.25612 0.25612
 38 Cl2   0.48753 0.25587 0.47795
 39 Cl2   0.75587 0.02205 0.51247
 40 Cl2   0.98753 0.24413 0.52205
```

| Site | Atoms in the cell | Neighbours (within 1.2 times either atom's nearest, as they are or scaled by covalent radii, with no atom but hydrogen between; a cation among anions lists only those) |
| --- | --- | --- |
| Si1 | 8 | 4 Cl at 2.02 Å |
| Cl1 | 8 | 1 Si at 2.02 Å |
| Cl2 | 24 | 1 Si at 2.02 Å |

The ground state in r²SCAN, on a 3×3×3 mesh, where the highest filled level is at -1.4643 and the lowest empty one at 4.8822 eV. Its core levels, by atom, are:

```
       N       E                     dE             d eps       ncg     rms          rms(c)
DAV:   8    -0.320297210790E+03   -0.94490E-06   -0.28903E-06   768   0.703E-03
   1 F= -.32029721E+03 E0= -.32029721E+03  d E =-.207425E-13

the core state eigenenergies are
   1-  1s  -1808.4847  2s   -142.9169  2p    -98.5811
   2-  1s  -1808.4847  2s   -142.9169  2p    -98.5811
   3-  1s  -1808.4847  2s   -142.9169  2p    -98.5811
   4-  1s  -1808.4847  2s   -142.9169  2p    -98.5811
   5-  1s  -1808.4847  2s   -142.9169  2p    -98.5811
   6-  1s  -1808.4847  2s   -142.9169  2p    -98.5811
   7-  1s  -1808.4847  2s   -142.9169  2p    -98.5811
   8-  1s  -1808.4847  2s   -142.9169  2p    -98.5811
   9-  1s  -2777.5505  2s   -255.5998  2p   -194.4879
  10-  1s  -2777.5676  2s   -255.6151  2p   -194.5034
  11-  1s  -2777.5676  2s   -255.6151  2p   -194.5034
  12-  1s  -2777.5676  2s   -255.6151  2p   -194.5034
  13-  1s  -2777.5676  2s   -255.6151  2p   -194.5034
  14-  1s  -2777.5505  2s   -255.5998  2p   -194.4879
  15-  1s  -2777.5505  2s   -255.5998  2p   -194.4879
  16-  1s  -2777.5676  2s   -255.6151  2p   -194.5034
  17-  1s  -2777.5676  2s   -255.6151  2p   -194.5034
  18-  1s  -2777.5676  2s   -255.6151  2p   -194.5034
  19-  1s  -2777.5676  2s   -255.6151  2p   -194.5034
  20-  1s  -2777.5676  2s   -255.6151  2p   -194.5034
  21-  1s  -2777.5676  2s   -255.6151  2p   -194.5034
  22-  1s  -2777.5676  2s   -255.6151  2p   -194.5034
  23-  1s  -2777.5676  2s   -255.6151  2p   -194.5034
  24-  1s  -2777.5676  2s   -255.6151  2p   -194.5034
  25-  1s  -2777.5505  2s   -255.5998  2p   -194.4879
  26-  1s  -2777.5505  2s   -255.5998  2p   -194.4879
  27-  1s  -2777.5676  2s   -255.6151  2p   -194.5034
  28-  1s  -2777.5676  2s   -255.6151  2p   -194.5034
  29-  1s  -2777.5676  2s   -255.6151  2p   -194.5034
  30-  1s  -2777.5676  2s   -255.6151  2p   -194.5034
  31-  1s  -2777.5676  2s   -255.6151  2p   -194.5034
  32-  1s  -2777.5676  2s   -255.6151  2p   -194.5034
  33-  1s  -2777.5676  2s   -255.6151  2p   -194.5034
  34-  1s  -2777.5505  2s   -255.5998  2p   -194.4879
  35-  1s  -2777.5676  2s   -255.6151  2p   -194.5034
  36-  1s  -2777.5505  2s   -255.5998  2p   -194.4879
  37-  1s  -2777.5505  2s   -255.5998  2p   -194.4879
  38-  1s  -2777.5676  2s   -255.6151  2p   -194.5034
  39-  1s  -2777.5676  2s   -255.6151  2p   -194.5034
  40-  1s  -2777.5676  2s   -255.6151  2p   -194.5034
```

The ground state in LAK, on a 3×3×3 mesh, where the highest filled level is at -1.5634 and the lowest empty one at 4.9612 eV. Its core levels, by atom, are:

```
       N       E                     dE             d eps       ncg     rms          rms(c)
DAV:  10    -0.715973295427E+02   -0.12058E-05   -0.25095E-06   696   0.983E-03
   1 F= -.71597330E+02 E0= -.71597330E+02  d E =-.611126E-15

the core state eigenenergies are
   1-  1s  -1811.5338  2s   -145.1507  2p   -100.4539
   2-  1s  -1811.5338  2s   -145.1507  2p   -100.4539
   3-  1s  -1811.5338  2s   -145.1507  2p   -100.4539
   4-  1s  -1811.5338  2s   -145.1507  2p   -100.4539
   5-  1s  -1811.5338  2s   -145.1507  2p   -100.4539
   6-  1s  -1811.5338  2s   -145.1507  2p   -100.4539
   7-  1s  -1811.5338  2s   -145.1507  2p   -100.4539
   8-  1s  -1811.5338  2s   -145.1507  2p   -100.4539
   9-  1s  -2782.5340  2s   -258.4106  2p   -197.1499
  10-  1s  -2782.5512  2s   -258.4258  2p   -197.1652
  11-  1s  -2782.5512  2s   -258.4258  2p   -197.1652
  12-  1s  -2782.5512  2s   -258.4258  2p   -197.1652
  13-  1s  -2782.5512  2s   -258.4258  2p   -197.1652
  14-  1s  -2782.5340  2s   -258.4106  2p   -197.1499
  15-  1s  -2782.5340  2s   -258.4106  2p   -197.1499
  16-  1s  -2782.5512  2s   -258.4258  2p   -197.1652
  17-  1s  -2782.5512  2s   -258.4258  2p   -197.1652
  18-  1s  -2782.5512  2s   -258.4258  2p   -197.1652
  19-  1s  -2782.5512  2s   -258.4258  2p   -197.1652
  20-  1s  -2782.5512  2s   -258.4258  2p   -197.1652
  21-  1s  -2782.5512  2s   -258.4258  2p   -197.1652
  22-  1s  -2782.5512  2s   -258.4258  2p   -197.1652
  23-  1s  -2782.5512  2s   -258.4258  2p   -197.1652
  24-  1s  -2782.5512  2s   -258.4258  2p   -197.1652
  25-  1s  -2782.5340  2s   -258.4106  2p   -197.1499
  26-  1s  -2782.5340  2s   -258.4106  2p   -197.1499
  27-  1s  -2782.5512  2s   -258.4258  2p   -197.1652
  28-  1s  -2782.5512  2s   -258.4258  2p   -197.1652
  29-  1s  -2782.5512  2s   -258.4258  2p   -197.1652
  30-  1s  -2782.5512  2s   -258.4258  2p   -197.1652
  31-  1s  -2782.5512  2s   -258.4258  2p   -197.1652
  32-  1s  -2782.5512  2s   -258.4258  2p   -197.1652
  33-  1s  -2782.5512  2s   -258.4258  2p   -197.1652
  34-  1s  -2782.5340  2s   -258.4106  2p   -197.1499
  35-  1s  -2782.5512  2s   -258.4258  2p   -197.1652
  36-  1s  -2782.5340  2s   -258.4106  2p   -197.1499
  37-  1s  -2782.5340  2s   -258.4106  2p   -197.1499
  38-  1s  -2782.5512  2s   -258.4258  2p   -197.1652
  39-  1s  -2782.5512  2s   -258.4258  2p   -197.1652
  40-  1s  -2782.5512  2s   -258.4258  2p   -197.1652
```

A level's depth is the highest filled level less its own energy:

| Site | Shell | Depth in r²SCAN (eV) | Depth in LAK (eV) |
| --- | --- | --- | --- |
| Si1 | 2p | 97.117 | 98.891 |
| Cl1 | 2p | 193.024 | 195.587 |
| Cl2 | 2p | 193.039 | 195.602 |

Its holes are made in a supercell of 40 atoms, in which a hole's images lie at least 10.3 Å away. The electron leaves the cell, whose charge a uniform background cancels.

The charge's images are screened by the electrons' permittivity, which r²SCAN gives, for independent particles and at zero frequency, as:

```
  frequency dependent      REAL DIELECTRIC FUNCTION (independent particle, no local field effects) density-density
     E(ev)        X           Y           Z          XY          YZ          ZX
  --------------------------------------------------------------------------------------------------------------
    0.000000    2.900069    2.900069    2.900069    0.000000    0.000000    0.000000
```

With it, Ewald's sum for a point charge in this supercell gives 0.684 eV, which the images have taken off the hole's energy and is added back.

A hole in Si1's 2p shell, on a 2×2×2 mesh. The settings with the hole are below, and then the last cycles without it and with it.

```
ENCUT = 450
LREAL = Auto
NBANDS = 136
ISMEAR = 0
SIGMA = 0.03
METAGGA = R2SCAN
ICORELEVEL = 2
CLNT = 1
CLN = 2
CLL = 1
CLZ = 1
NELECT = 256.0

       N       E                     dE             d eps       ncg     rms          rms(c)
DAV:   5    -0.320758223598E+03    0.27236E-03   -0.11432E-03  1152   0.746E-02    0.111E-01
DAV:   6    -0.320758253810E+03   -0.30211E-04   -0.32849E-04  1200   0.446E-02
   1 F= -.32075825E+03 E0= -.32075825E+03  d E =-.121241E-15
the core state eigenenergies are
   1-  1s  -1808.2055  2s   -142.6353  2p    -98.2996

       N       E                     dE             d eps       ncg     rms          rms(c)
DAV:  13    -0.336234981263E+03   -0.17839E-03   -0.12634E-03  1368   0.858E-02    0.584E-02
DAV:  14    -0.336234972636E+03    0.86265E-05   -0.80810E-05   640   0.280E-02
   1 F= -.33623497E+03 E0= -.33623497E+03  d E =-.459089E-17
```

VASP's list of core levels for the supercell without the hole has it at -98.2996 eV. So the hole adds (-336.235) − (-320.758) + (-98.300) + 0.684 = -113.092 eV to the level's depth.

A hole in Cl1's 2p shell, on a 2×2×2 mesh. The settings with the hole are below, and then the last cycles without it and with it.

```
ENCUT = 450
LREAL = Auto
NBANDS = 136
ISMEAR = 0
SIGMA = 0.03
METAGGA = R2SCAN
ICORELEVEL = 2
CLNT = 2
CLN = 2
CLL = 1
CLZ = 1
NELECT = 256.0

       N       E                     dE             d eps       ncg     rms          rms(c)
DAV:   5    -0.320752183057E+03    0.26365E-03   -0.13404E-03  1104   0.799E-02    0.108E-01
DAV:   6    -0.320752219411E+03   -0.36354E-04   -0.25533E-04   896   0.407E-02
   1 F= -.32075222E+03 E0= -.32075222E+03  d E =-.210512E-12
the core state eigenenergies are
   9-  1s  -2777.2877  2s   -255.3380  2p   -194.2260

       N       E                     dE             d eps       ncg     rms          rms(c)
DAV:  12    -0.406717141215E+03   -0.11514E-03   -0.90690E-04  1192   0.886E-02    0.900E-02
DAV:  13    -0.406717113743E+03    0.27472E-04   -0.20979E-04  1040   0.514E-02
   1 F= -.40671711E+03 E0= -.40671711E+03  d E =-.139562E-16
```

VASP's list of core levels for the supercell without the hole has it at -194.2260 eV. So the hole adds (-406.717) − (-320.752) + (-194.226) + 0.684 = -279.506 eV to the level's depth.

| Site | Depth (eV) | Hole taken from | What it adds (eV) | Sum (eV) |
| --- | --- | --- | --- | --- |
| Si1 | 97.117 | Si1 | -113.092 | -15.975 |
| Cl1 | 193.024 | Cl1 | -279.506 | -86.483 |
| Cl2 | 193.039 | Cl1 | -279.506 | -86.467 |

## Shifts

The mean of Si's sums in SiSe2, weighted by atoms, is -16.254 eV. So Si1's line lies at -16.139 − (-16.254) = +0.12 eV from it. The column without the hole is the same difference of the depths alone, and the error bar is how much that changes in LAK.

| Element | Reference | Mean of its sums (eV) |
| --- | --- | --- |
| Si | SiSe2 | -16.254 |
| Cl | SiCl4 | -86.471 |
| Se | SiSe2 | -45.884 |

| Line | Phase | Site | Atoms | Reference | Shift (eV) | That shell's level, without the hole (eV) | Own hole |
| --- | --- | --- | --- | --- | --- | --- | --- |
| Si 2p | S1 | Si1 | 1 | SiSe2 | +0.12 ± 0.01 | -0.07 | no |
| Si 2p | S1 | Si2 | 1 | SiSe2 | +0.12 ± 0.01 | -0.07 | no |
| Si 2p | S1 | Si3 | 1 | SiSe2 | +2.19 ± 0.23 | +1.15 | yes |
| Si 2p | S1 | Si4 | 1 | SiSe2 | +2.19 ± 0.23 | +1.15 | no |
| Si 2p | S1 | Si5 | 1 | SiSe2 | +0.11 ± 0.01 | -0.07 | yes |
| Si 2p | S1 | Si6 | 1 | SiSe2 | +0.12 ± 0.01 | -0.07 | yes |
| Si 2p | SiCl4 | Si1 | 8 | SiSe2 | +0.28 ± 0.13 | -1.02 | yes |
| Cl 2p | S1 | Cl1 | 1 | SiCl4 | +1.91 ± 0.10 | +2.16 | no |
| Cl 2p | S1 | Cl2 | 1 | SiCl4 | +1.94 ± 0.10 | +2.18 | no |
| Cl 2p | S1 | Cl3 | 1 | SiCl4 | +1.93 ± 0.10 | +2.17 | no |
| Cl 2p | S1 | Cl4 | 1 | SiCl4 | +1.92 ± 0.11 | +2.17 | yes |
| Cl 2p | S1 | Cl5 | 1 | SiCl4 | +1.92 ± 0.10 | +2.17 | no |
| Cl 2p | S1 | Cl6 | 1 | SiCl4 | +1.92 ± 0.11 | +2.17 | no |
| Cl 2p | S1 | Cl7 | 1 | SiCl4 | +1.93 ± 0.10 | +2.18 | no |
| Cl 2p | S1 | Cl8 | 1 | SiCl4 | +1.91 ± 0.10 | +2.16 | no |
| Cl 2p | SiCl4 | Cl1 | 8 | SiCl4 | -0.01 ± <0.01 | -0.01 | yes |
| Cl 2p | SiCl4 | Cl2 | 24 | SiCl4 | +0.00 ± <0.01 | +0.00 | no |
| Se 3d | S1 | Se1 | 1 | SiSe2 | +0.11 ± 0.01 | -0.07 | no |
| Se 3d | S1 | Se2 | 1 | SiSe2 | +0.12 ± 0.01 | -0.07 | no |
| Se 3d | S1 | Se3 | 1 | SiSe2 | +0.11 ± 0.01 | -0.07 | no |
| Se 3d | S1 | Se4 | 1 | SiSe2 | +0.12 ± 0.01 | -0.06 | no |
| Se 3d | S1 | Se5 | 1 | SiSe2 | +0.11 ± 0.01 | -0.08 | no |
| Se 3d | S1 | Se6 | 1 | SiSe2 | +0.08 ± 0.01 | -0.10 | no |
| Se 3d | S1 | Se7 | 1 | SiSe2 | +0.08 ± 0.01 | -0.10 | no |
| Se 3d | S1 | Se8 | 1 | SiSe2 | +0.11 ± 0.01 | -0.07 | yes |
| Se 3d | SiSe2 | Se1 | 4 | SiSe2 | +0.01 ± 0.01 | +0.01 | no |
| Se 3d | SiSe2 | Se2 | 4 | SiSe2 | -0.01 ± 0.01 | -0.01 | yes |

The spacing of two elements' lines needs no valence top, and no correction for images while both holes stay compact, so its change from a competing phase is the surer mark. Its error bar is how much the same change, taken from the depths alone, differs in LAK.

| Lines | Phase | Competing phase | Difference of the mean sums (eV) | The same in the competing phase (eV) | Change (eV) |
| --- | --- | --- | --- | --- | --- |
| Cl 2p − Si 2p | S1 | SiCl4 | -69.103 | -70.496 | +1.39 ± 0.16 |
| Se 3d − Si 2p | S1 | SiSe2 | -30.332 | -29.629 | -0.70 ± 0.07 |

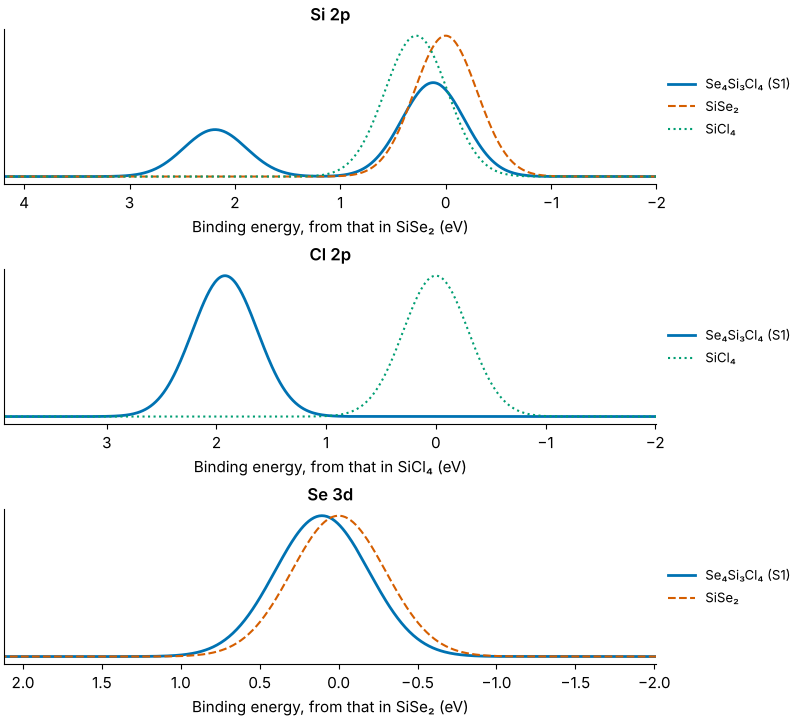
The core-level photoemission lines of Se4Si3Cl4 (S1) and of its competing phases, with a core hole, in r²SCAN. Each crystal's energies are counted from its own valence top, or Fermi level if it has no gap, so unless both are metals, an offset between two crystals' lines includes the difference between those zeros. Each panel's zero is the mean line of the phase that its axis names. Lines are drawn 0.7 eV wide, without spin–orbit partners or satellites.

## Wall times

Each is the whole time from the start to the converged result. Like runs can differ several times over from one machine to another.

```
VASP, r²SCAN, core levels, Se4Si3Cl4 (S1), 22 atoms, 500 eV, 4×3×2 k-points: 2.5 min on 16 virtual CPU cores (AMD EPYC)
VASP, LAK, core levels, Se4Si3Cl4 (S1), 22 atoms, 500 eV, 4×3×2 k-points: 2.2 min on 16 virtual CPU cores (AMD EPYC)
VASP, r²SCAN, permittivity, Se4Si3Cl4 (S1), 22 atoms, 450 eV, 4×3×2 k-points: 6.0 min on 16 virtual CPU cores (Intel(R) Xeon(R) Processor)
VASP, r²SCAN, ground state and a hole in Si3's 2p, Se4Si3Cl4 (S1), 44 atoms, 450 eV, 2×2×2 k-points: 8.7 min on 16 virtual CPU cores (Intel(R) Xeon(R) Processor)
VASP, r²SCAN, ground state and a hole in Si5's 2p, Se4Si3Cl4 (S1), 44 atoms, 450 eV, 2×2×2 k-points: 6.7 min on 16 virtual CPU cores (AMD EPYC)
VASP, r²SCAN, ground state and a hole in Si6's 2p, Se4Si3Cl4 (S1), 44 atoms, 450 eV, 2×2×2 k-points: 7.4 min on 16 virtual CPU cores (AMD EPYC)
VASP, r²SCAN, ground state and a hole in Cl4's 2p, Se4Si3Cl4 (S1), 44 atoms, 450 eV, 2×2×2 k-points: 5.4 min on 16 virtual CPU cores (AMD EPYC)
VASP, r²SCAN, ground state and a hole in Se8's 3d, Se4Si3Cl4 (S1), 44 atoms, 450 eV, 2×2×2 k-points: 7.2 min on 16 virtual CPU cores (AMD EPYC)
VASP, r²SCAN, core levels, SiSe2, 12 atoms, 500 eV, 4×4×3 k-points: 0.55 min on 16 virtual CPU cores (Intel(R) Xeon(R) Processor)
VASP, LAK, core levels, SiSe2, 12 atoms, 500 eV, 4×4×3 k-points: 0.87 min on 16 virtual CPU cores (AMD EPYC)
VASP, r²SCAN, permittivity, SiSe2, 12 atoms, 450 eV, 5×5×4 k-points: 4.8 min on 16 virtual CPU cores (AMD EPYC)
VASP, r²SCAN, ground state and a hole in Si1's 2p, SiSe2, 36 atoms, 450 eV, 2×2×2 k-points: 4.8 min on 16 virtual CPU cores (Intel(R) Xeon(R) Processor)
VASP, r²SCAN, ground state and a hole in Se2's 3d, SiSe2, 36 atoms, 450 eV, 2×2×2 k-points: 5.0 min on 16 virtual CPU cores (AMD EPYC)
VASP, r²SCAN, core levels, SiCl4, 40 atoms, 500 eV, 3×3×3 k-points: 1.5 min on 16 virtual CPU cores (AMD EPYC)
VASP, LAK, core levels, SiCl4, 40 atoms, 500 eV, 3×3×3 k-points: 4.0 min on 16 virtual CPU cores (AMD EPYC)
VASP, r²SCAN, permittivity, SiCl4, 40 atoms, 450 eV, 2×2×2 k-points: 7.8 min on 16 virtual CPU cores (Intel(R) Xeon(R) Processor @ 2.80GHz)
VASP, r²SCAN, ground state and a hole in Si1's 2p, SiCl4, 40 atoms, 450 eV, 2×2×2 k-points: 2.6 min on 16 virtual CPU cores (AMD EPYC)
VASP, r²SCAN, ground state and a hole in Cl1's 2p, SiCl4, 40 atoms, 450 eV, 2×2×2 k-points: 2.3 min on 16 virtual CPU cores (AMD EPYC)
```
